# Surface energies, cleavage and equilibrium shape: BaTi12Zn4, polymorph F1

BaTi12Zn4 is treated as an alloy, with no charges.

## Set-up

The slabs are cut from F1-64, the ordering of polymorph F1 that stands for the most weight at 300 K, 98%. Miller indices refer to the conventional Immm cell with a = 4.064, b = 4.065 and c = 77.297 Å, α = 90.0°, β = 90.0° and γ = 90.0°.

A face's energy γ is what it costs to make a unit of its area, found from a slab with two faces: γ = (E_slab − N e_crystal)/2A, where the slab has N atoms and A is the area of one side. It sets which faces a crystal shows, where it cleaves, and how much small particles or thin films pay for their surface.

The many faces and cuts are ranked first in PET-MAD, an open machine-learned potential trained on r²SCAN, with the D3 dispersion correction added. The faces tried are the lattice's densest planes and those whose planes of atoms lie furthest apart. Each is cut between every two planes of atoms, through a plane whose atoms can be shared between the two sides, and along the path that breaks the weakest bonds, which needn't be flat. Every slab has the crystal's own composition. The lowest cuts are relaxed with their middle held, first in their own symmetry and then after a random shake of 0.1 Å.

## The ranking in PET-MAD

| Face | Spacing of lattice planes (Å) | Widest empty space between planes of atoms (Å) | Faces of its kind, with their opposites |
| --- | --- | --- | --- |
| (001) | 38.65 | 3.96 | 2 |
| (011) | 4.06 | 0.30 | 4 |
| (101) | 4.06 | 0.30 | 4 |
| (013) | 4.01 | 0.19 | 4 |
| (103) | 4.01 | 0.20 | 4 |
| (015) | 3.93 | 0.45 | 4 |
| (105) | 3.93 | 0.45 | 4 |
| (017) | 3.81 | 0.20 | 4 |
| (107) | 3.81 | 0.20 | 4 |
| (019) | 3.67 | 0.21 | 4 |
| (010) | 2.03 | 2.03 | 2 |
| (100) | 2.03 | 2.03 | 2 |
| (110) | 2.87 | 1.44 | 4 |
| (0 1 20) | 1.40 | 1.10 | 4 |

(0 1 20) gave no usable slab, being too large or rejected as below.

For the cuts that were relaxed the program returned the following, with energies in J/m². Each relaxation has at most 90 steps, and a shake is kept only if it gains over 0.02 J/m² and 4%. A result is rejected if an atom moves over 3 Å, atoms come too close, the slab swells by 2.4 Å or its surface energy falls below −0.03 J/m², which may also drop a real reconstruction. Broken bonds are counted for one surface cell, whose area is given. A bond's cutoff is put in the widest gap among that pair's distances in the crystal, between 1.15 and 1.4 times the shortest, which gives 5.29 Å for Ba–Ba, 5.18 Å for Ba–Ti, 3.47 Å for Ti–Ti, 4.32 Å for Ba–Zn and 3.48 Å for Ti–Zn.

| Face | Atoms | Area (Å²) | Like sides | Broken bonds | Largest move (Å) | As cut | Relaxed | Shaken |
| --- | --- | --- | --- | --- | --- | --- | --- | --- |
| (001) | 34 | 16.5 | yes | 4 Ba–Ba | 0.07 | 0.295 | 0.290 | 0.290 |
| (100) | 170 | 314.2 | yes | 76 Ti–Ti, 36 Ti–Zn, 4 Ba–Ti, 8 Ba–Zn, 8 Ba–Ba | 0.85 | 2.055 | 1.950 | 1.950 |
| (010) | 170 | 314.1 | yes | 76 Ti–Ti, 36 Ti–Zn, 4 Ba–Ti, 8 Ba–Ba, 8 Ba–Zn | 0.81 | 2.055 | 1.950 | 1.950 |
| (100) | 170 | 314.2 | no | 76 Ti–Ti, 36 Ti–Zn, 4 Ba–Ti, 8 Ba–Ba, 8 Ba–Zn | 0.69 | 2.054 | 1.953 | 1.953 |
| (010) | 170 | 314.1 | no | 76 Ti–Ti, 36 Ti–Zn, 4 Ba–Ti, 8 Ba–Ba, 8 Ba–Zn | 0.69 | 2.054 | 1.953 | 1.953 |
| (101) | 102 | 157.3 | no | 2 Ba–Ti, 4 Ba–Ba, 4 Ba–Zn, 38 Ti–Ti, 18 Ti–Zn | 0.66 | 2.054 | 1.953 | 1.953 |
| (011) | 102 | 157.3 | no | 2 Ba–Ti, 4 Ba–Ba, 4 Ba–Zn, 38 Ti–Ti, 18 Ti–Zn | 0.71 | 2.055 | 1.954 | 1.954 |
| (103) | 102 | 159.0 | no | 4 Ba–Ti, 38 Ti–Ti, 18 Ti–Zn, 4 Ba–Zn, 4 Ba–Ba | 0.61 | 2.046 | 1.963 | 1.963 |
| (013) | 102 | 159.0 | no | 4 Ba–Ti, 38 Ti–Ti, 18 Ti–Zn, 4 Ba–Zn, 4 Ba–Ba | 0.59 | 2.047 | 1.965 | 1.965 |
| (103) | 102 | 159.0 | no | 2 Ba–Ti, 8 Ba–Ba, 4 Ba–Zn, 38 Ti–Ti, 18 Ti–Zn | 1.76 | 2.063 | 1.968 | 1.968 |
| (013) | 102 | 159.0 | no | 2 Ba–Ti, 8 Ba–Ba, 4 Ba–Zn, 38 Ti–Ti, 18 Ti–Zn | 1.71 | 2.064 | 1.970 | 1.970 |
| (101) | 102 | 157.3 | no | 4 Ba–Ti, 38 Ti–Ti, 18 Ti–Zn, 4 Ba–Ba, 4 Ba–Zn | 0.85 | 2.071 | 1.971 | 1.971 |
| (011) | 102 | 157.3 | no | 4 Ba–Ti, 38 Ti–Ti, 18 Ti–Zn, 4 Ba–Ba, 4 Ba–Zn | 0.78 | 2.071 | 1.973 | 1.973 |
| (110) | 136 | 222.1 | no | 54 Ti–Ti, 32 Ti–Zn, 6 Ba–Ba, 4 Ba–Zn, 4 Ba–Ti | 1.42 | 2.179 | 2.047 | 2.047 |
| (015) | 102 | 162.4 | no | 4 Ba–Zn, 26 Ti–Zn, 38 Ti–Ti, 2 Ba–Ti, 4 Ba–Ba | 2.08 | 2.186 | 2.061 (cut to 40 steps, as more were rejected) | rejected |
| (015) | 102 | 162.4 | no | 4 Ba–Zn, 26 Ti–Zn, 38 Ti–Ti, 2 Ba–Ti, 4 Ba–Ba | 2.09 | 2.187 | 2.062 (cut to 40 steps, as more were rejected) | rejected |
| (105) | 102 | 162.4 | no | 24 Ti–Zn, 38 Ti–Ti, 6 Ba–Ti, 4 Ba–Ba, 4 Ba–Zn | 0.30 | 2.175 | 2.066 | 2.065 |
| (107) | 102 | 167.4 | no | 4 Ba–Ti, 40 Ti–Ti, 26 Ti–Zn, 4 Ba–Zn, 4 Ba–Ba | 2.40 | 2.206 | 2.074 (cut to 40 steps, as more were rejected) | rejected |
| (105) | 102 | 162.4 | no | 4 Ba–Zn, 24 Ti–Zn, 40 Ti–Ti, 2 Ba–Ti, 4 Ba–Ba | 2.14 | 2.213 | 2.076 (cut to 40 steps, as more were rejected) | rejected |
| (017) | 102 | 167.4 | no | 4 Ba–Ti, 40 Ti–Ti, 26 Ti–Zn, 4 Ba–Zn, 4 Ba–Ba | 2.42 | 2.207 | 2.079 (cut to 40 steps, as more were rejected) | rejected |
| (019) | 102 | 173.8 | no | 4 Ba–Ti, 44 Ti–Ti, 24 Ti–Zn, 4 Ba–Zn, 4 Ba–Ba | 2.21 | 2.218 | 2.096 | 2.096 |
| (107) | 102 | 167.4 | no | 44 Ti–Ti, 22 Ti–Zn, 4 Ba–Zn, 2 Ba–Ti, 4 Ba–Ba | 0.74 | 2.216 | 2.107 | 2.107 |
| (019) | 102 | 173.8 | no | 44 Ti–Ti, 4 Ba–Ti, 24 Ti–Zn, 4 Ba–Zn, 4 Ba–Ba | 0.76 | 2.218 | 2.108 | 2.108 |
| (017) | 102 | 167.4 | no | 24 Ti–Zn, 42 Ti–Ti, 4 Ba–Ti, 4 Ba–Zn, 4 Ba–Ba | 1.49 | 2.229 | 2.113 | 2.112 |

A face's best cut is its lowest, though a tie within 5% goes to one with like sides, and then to the one with fewest atoms. The whole ranking took 6 minutes on a machine with 16 CPU cores.

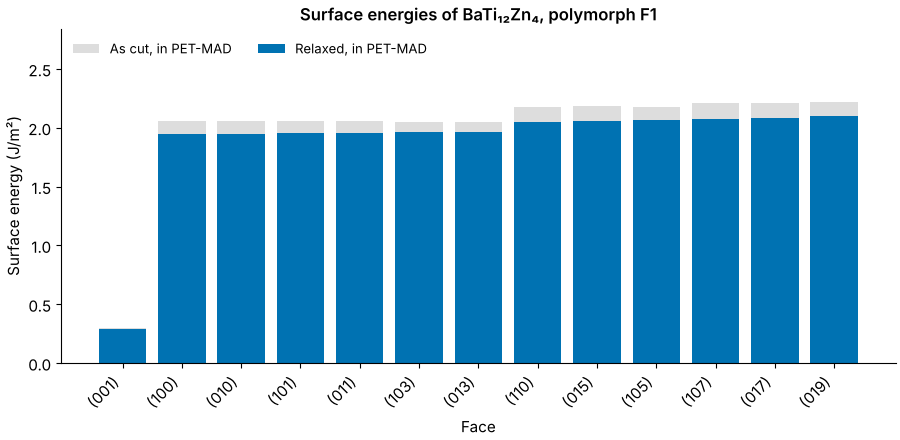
The energy of each face's best cut, before and after relaxing in PET-MAD.

## The equilibrium shape

By Wulff's construction, the shape of least surface energy for its volume has each face at a distance from the centre in proportion to its γ. A face whose plane lies outside the others' doesn't appear. Where a slab's sides differ, both get their mean energy.

| Face | γ (J/m²) | Share of the area |
| --- | --- | --- |
| (001) | 0.290 | 77% |
| (100) | 1.950 | 2% |
| (010) | 1.950 | 2% |
| (101) | 1.953 | 4% |
| (011) | 1.954 | 4% |
| (103) | 1.963 | none |
| (013) | 1.965 | none |
| (110) | 2.047 | 10% |
| (015) | 2.061 | none |
| (105) | 2.066 | none |
| (107) | 2.074 | none |
| (017) | 2.079 | none |
| (019) | 2.096 | none |

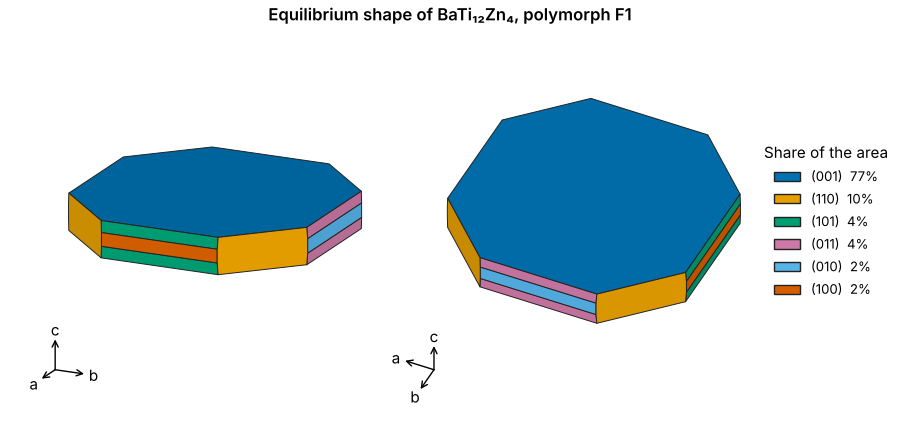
The equilibrium shape by Wulff's construction from PET-MAD's surface energies, seen from two directions. Faces that symmetry makes equal share a colour with their opposites, and the arrows are the cell's edges. It lacks (0 1 20), which gave no usable slab.

The mean over the area is Σ share × γ = 0.676 J/m², and the faces' spread about it is 105% of that. With the distances in units of γ, the shape has an area of 33.93 and a volume of 7.647, so its shape factor A/V^(2/3) is 8.74, against (36π)^(1/3) = 4.84 for a sphere. The crystal has 18.78 Å³ an atom, so a particle whose volume is that of a cube of side L has a surface energy per atom of 42.20 meV/Å² × 8.74 × 18.78 Å³/L, which is 139 meV for 5 nm, 35 meV for 20 nm and 7 meV for 100 nm.

## The slabs' thickness

Low cuts are relaxed again in PET-MAD, and then with more repeats and a deeper skin of free atoms. They aren't shaken, so they can lie above the ranking's values. It returned:

| Face | Atoms | Thickness (Å) | Energy (eV) | Crystal's energy per atom (eV) | γ (J/m²) |
| --- | --- | --- | --- | --- | --- |
| (001) | 34 | 34.69 | −199.1635 | −5.875355 | 0.2903 |
| (001) | 68 | 73.34 | −398.9313 | −5.875355 | 0.2875 |
| (001) | 102 | 111.99 | −598.7207 | −5.875355 | 0.2743 |

## Result

No slab was finished in DFT. In PET-MAD the lowest face is (001) at 0.29 J/m². Its cut breaks 4 Ba–Ba bonds in each surface cell. Making two such faces takes 2γ = 0.58 J/m², or 36 meV/Å². In PET-MAD the 13 faces run from 0.29 to 2.10 J/m².

By PET-MAD's energies the equilibrium crystal has the most area on (001) (77% of its area), (110) (10%) and (101) (4%), with a mean of 0.68 J/m².

## Limits

The faces are clean, in vacuum and at 0 K, and have the crystal's own composition. A rearrangement that one shake missed, a reconstruction in a larger cell, another termination or adsorbed molecules could lower them. The shape lacks (0 1 20), which gave no usable slab and might take a share of it. In PET-MAD an atom moves over 2 Å on (015), (107), (017) and (019), which may be a reaction. DFT didn't check that, and the ranking depends on it. (001) has no DFT value, since its run didn't finish. PET-MAD's values have no error bar.
